# Molecular dynamics: survival, melting and thermal motion: Mg3TeI10, polymorph S1

The nominal charges in Mg3TeI10 are Mg +2, Te +4 and I -1.

Classical molecular dynamics in a learned interatomic potential, by velocity Verlet with stochastic rescaling of the velocities and of the cell, which sample the constant-temperature, constant-pressure ensemble. It asks whether the structure survives heat, where it melts, and how its atoms move. The nuclei are classical, which overstates the heat capacity and the expansion of light or stiffly bound atoms near room temperature, and understates their motion. The potential has no explicit electrons. The runs last tens of picoseconds in small boxes, so surviving them shows that nothing happens quickly, and says nothing of slow decomposition.

## The box

Relaxed again in the learned potential, the cell has 28 atoms, with a = 7.167, b = 10.959 and c = 14.426 Å, α = 71.0°, β = 80.5° and γ = 70.9°. Its volume is 36.091 Å³ per atom, 2.8% less than in r²SCAN+rVV10. This is the smallest cell with its shortest edges, and all directions below refer to it.

| Atom | Element | x | y | z |
| --- | --- | --- | --- | --- |
| 1 | Mg | 0.4006 | 0.2000 | 0.4987 |
| 2 | Mg | 0.7991 | 0.4003 | 0.4994 |
| 3 | Mg | 0.2009 | 0.5997 | 0.5006 |
| 4 | Mg | 0.0000 | 0.0000 | 0.5000 |
| 5 | Mg | 0.0000 | 0.0000 | 0.0000 |
| 6 | Mg | 0.5994 | 0.8000 | 0.5013 |
| 7 | Te | 0.3875 | 0.2250 | 0.0000 |
| 8 | Te | 0.6125 | 0.7750 | 1.0000 |
| 9 | I | 0.4511 | 0.3507 | 0.6203 |
| 10 | I | 0.1492 | 0.4495 | 0.3775 |
| 11 | I | 0.1266 | 0.3524 | 0.1252 |
| 12 | I | 0.5489 | 0.6493 | 0.3797 |
| 13 | I | 0.5287 | 0.5476 | 0.1253 |
| 14 | I | 0.9189 | 0.7502 | 0.1233 |
| 15 | I | 0.2973 | 0.9480 | 0.1298 |
| 16 | I | 0.2814 | 0.8489 | 0.8767 |
| 17 | I | 0.9486 | 0.8476 | 0.3797 |
| 18 | I | 0.7186 | 0.1511 | 0.1233 |
| 19 | I | 0.0811 | 0.2498 | 0.8767 |
| 20 | I | 0.4713 | 0.4524 | 0.8747 |
| 21 | I | 0.0514 | 0.1524 | 0.6203 |
| 22 | I | 0.8734 | 0.6476 | 0.8748 |
| 23 | I | 0.7027 | 0.0520 | 0.8702 |
| 24 | I | 0.8508 | 0.5505 | 0.6225 |
| 25 | I | 0.2496 | 0.7507 | 0.6234 |
| 26 | I | 0.7504 | 0.2493 | 0.3766 |
| 27 | I | 0.3493 | 0.0471 | 0.3791 |
| 28 | I | 0.6507 | 0.9529 | 0.6209 |

It was repeated 3×2×2 times, which gives 336 atoms and a box 19.8 Å wide at its narrowest. The time step was 3 fs, set by the lightest atom.

## Heating until it flows

Three independent runs began at 100 K and were heated at 20 K/ps at zero pressure, with the cell free to change size and shape. The first run's table has every element. Each row is a mean over 2 ps. An element's order is the projection of its 20 strongest Bragg amplitudes on those of the crystal at rest, Re Σ F(hkl) F₀(hkl)* / Σ |F₀(hkl)|². Vibration lowers it gently, and melting takes it to 0. Its move is the mean squared shift, in Å², of its atoms' mean positions since two rows before. The order counts as lost from where its mean over the atoms stays under 0.25, which sliding layers or turning groups can bring about too. The box flows from where every element's move stays over 1.5 Å².

| T (K) | Enthalpy (meV/atom) | V (Å³/atom) | Mg order | Te order | I order | Mean order | Mg move | Te move | I move |
| --- | --- | --- | --- | --- | --- | --- | --- | --- | --- |
| 120 | 0.0 | 36.364 | 0.98 | 0.99 | 0.96 | 0.97 | 0.00 | 0.00 | 0.00 |
| 160 | 9.7 | 36.626 | 0.98 | 0.99 | 0.95 | 0.96 | 0.00 | 0.01 | 0.01 |
| 199 | 17.8 | 36.416 | 0.97 | 0.99 | 0.94 | 0.95 | 0.00 | 0.00 | 0.00 |
| 239 | 29.0 | 36.616 | 0.97 | 0.98 | 0.93 | 0.94 | 0.01 | 0.01 | 0.01 |
| 279 | 39.6 | 36.855 | 0.96 | 0.98 | 0.91 | 0.93 | 0.00 | 0.01 | 0.00 |
| 319 | 50.1 | 36.878 | 0.96 | 0.98 | 0.90 | 0.92 | 0.01 | 0.00 | 0.01 |
| 358 | 59.8 | 36.849 | 0.95 | 0.97 | 0.89 | 0.91 | 0.00 | 0.00 | 0.00 |
| 398 | 73.0 | 37.391 | 0.94 | 0.97 | 0.87 | 0.89 | 0.01 | 0.01 | 0.01 |
| 438 | 81.6 | 37.365 | 0.93 | 0.97 | 0.87 | 0.89 | 0.00 | 0.01 | 0.01 |
| 478 | 95.1 | 37.429 | 0.92 | 0.96 | 0.85 | 0.87 | 0.01 | 0.01 | 0.01 |
| 518 | 106.2 | 37.649 | 0.91 | 0.96 | 0.84 | 0.87 | 0.01 | 0.01 | 0.01 |
| 557 | 114.4 | 37.834 | 0.91 | 0.96 | 0.83 | 0.86 | 0.01 | 0.01 | 0.01 |
| 597 | 136.5 | 38.281 | 0.89 | 0.96 | 0.80 | 0.83 | 0.02 | 0.01 | 0.02 |
| 637 | 143.3 | 38.168 | 0.88 | 0.95 | 0.79 | 0.82 | 0.02 | 0.01 | 0.02 |
| 677 | 154.2 | 38.399 | 0.88 | 0.95 | 0.79 | 0.82 | 0.01 | 0.02 | 0.02 |
| 716 | 163.8 | 38.540 | 0.87 | 0.95 | 0.77 | 0.81 | 0.01 | 0.02 | 0.02 |
| 756 | 172.9 | 38.509 | 0.86 | 0.94 | 0.76 | 0.79 | 0.01 | 0.01 | 0.02 |
| 796 | 186.4 | 39.170 | 0.82 | 0.93 | 0.69 | 0.73 | 0.06 | 0.05 | 0.06 |
| 836 | 194.5 | 39.047 | 0.82 | 0.94 | 0.71 | 0.75 | 0.02 | 0.02 | 0.02 |
| 876 | 214.9 | 39.880 | 0.80 | 0.91 | 0.66 | 0.71 | 0.05 | 0.03 | 0.05 |
| 915 | 230.7 | 40.004 | 0.77 | 0.89 | 0.62 | 0.67 | 0.15 | 0.07 | 0.13 |
| 955 | 245.4 | 40.232 | 0.75 | 0.89 | 0.60 | 0.65 | 0.18 | 0.06 | 0.14 |
| 995 | 260.4 | 40.365 | 0.73 | 0.84 | 0.54 | 0.60 | 0.13 | 0.10 | 0.13 |
| 1035 | 261.9 | 40.261 | 0.71 | 0.89 | 0.55 | 0.61 | 0.42 | 0.04 | 0.27 |
| 1074 | 281.7 | 40.865 | 0.65 | 0.72 | 0.41 | 0.48 | 0.52 | 1.35 | 0.85 |
| 1114 | 284.9 | 40.968 | 0.37 | 0.56 | 0.27 | 0.31 | 1.79 | 2.12 | 1.88 |
| 1154 | 321.8 | 42.208 | 0.23 | 0.45 | 0.19 | 0.22 | 2.20 | 1.88 | 1.93 |
| 1194 | 335.2 | 42.616 | 0.07 | 0.53 | 0.13 | 0.15 | 0.91 | 0.24 | 0.65 |
| 1234 | 342.0 | 42.460 | 0.09 | 0.45 | 0.13 | 0.15 | 0.45 | 0.35 | 0.51 |
| 1273 | 354.7 | 42.688 | 0.25 | 0.40 | 0.18 | 0.21 | 0.99 | 0.52 | 0.80 |
| 1313 | 402.4 | 45.244 | 0.17 | 0.51 | 0.10 | 0.15 | 1.70 | 1.09 | 1.20 |
| 1353 | 463.1 | 47.193 | 0.11 | 0.33 | 0.05 | 0.09 | 4.50 | 3.36 | 3.00 |
| 1393 | 501.7 | 48.997 | 0.02 | 0.13 | 0.00 | 0.02 | 11.86 | 7.54 | 9.07 |
| 1433 | 515.5 | 50.792 | 0.01 | 0.12 | 0.00 | 0.01 | 14.03 | 7.71 | 13.52 |
| 1472 | 532.9 | 51.896 | 0.02 | 0.05 | 0.01 | 0.01 | 12.20 | 14.90 | 15.74 |
| 1512 | 552.1 | 53.225 | 0.00 | 0.02 | -0.01 | 0.00 | 12.30 | 20.30 | 16.94 |
| 1552 | 573.0 | 55.082 | 0.01 | -0.02 | 0.00 | 0.00 | 17.87 | 21.34 | 18.26 |

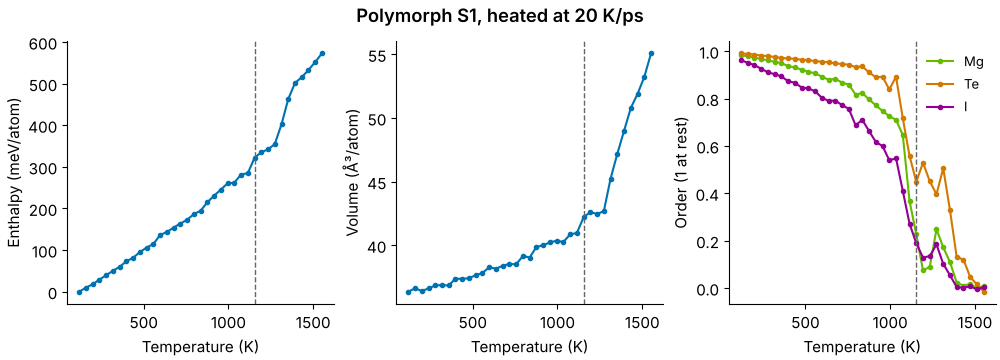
The enthalpy (from the first point), volume and each element's order as polymorph S1 is heated at 20 K/ps in the learned potential. The dashed line, at 1154 K, is where the order's mean over the atoms falls under 0.25 for good.

Heated at 20 K/ps, the crystal lost its order at about 1154 K, and all its atoms flowed from about 1353 K. A perfect crystal with no surface superheats at this rate, so it would melt below where it flowed.

Another run, with the order's mean over the atoms, and the least move among the elements:

| T (K) | Enthalpy (meV/atom) | V (Å³/atom) | Mean order | Move |
| --- | --- | --- | --- | --- |
| 120 | 0.0 | 36.399 | 0.97 | 0.00 |
| 160 | 10.6 | 36.432 | 0.96 | 0.00 |
| 199 | 19.6 | 36.433 | 0.96 | 0.00 |
| 239 | 29.9 | 36.630 | 0.95 | 0.00 |
| 279 | 42.5 | 36.735 | 0.94 | 0.00 |
| 319 | 52.7 | 36.902 | 0.92 | 0.00 |
| 358 | 62.6 | 37.159 | 0.91 | 0.00 |
| 398 | 75.3 | 37.333 | 0.90 | 0.00 |
| 438 | 85.0 | 37.278 | 0.89 | 0.00 |
| 478 | 93.9 | 37.298 | 0.89 | 0.00 |
| 518 | 110.5 | 38.110 | 0.87 | 0.01 |
| 557 | 121.9 | 37.877 | 0.86 | 0.01 |
| 597 | 134.9 | 37.825 | 0.85 | 0.01 |
| 637 | 145.9 | 38.247 | 0.82 | 0.01 |
| 677 | 154.7 | 38.366 | 0.82 | 0.01 |
| 716 | 168.2 | 38.487 | 0.81 | 0.01 |
| 756 | 171.4 | 38.520 | 0.80 | 0.01 |
| 796 | 184.7 | 38.884 | 0.76 | 0.02 |
| 836 | 201.9 | 39.339 | 0.73 | 0.03 |
| 876 | 214.9 | 39.461 | 0.71 | 0.02 |
| 915 | 223.9 | 39.516 | 0.71 | 0.02 |
| 955 | 236.1 | 39.206 | 0.70 | 0.03 |
| 995 | 250.6 | 39.863 | 0.70 | 0.02 |
| 1035 | 264.6 | 40.068 | 0.69 | 0.03 |
| 1074 | 285.3 | 40.117 | 0.65 | 0.06 |
| 1114 | 288.8 | 40.605 | 0.62 | 0.06 |
| 1154 | 307.5 | 41.374 | 0.57 | 0.05 |
| 1194 | 336.9 | 42.261 | 0.55 | 0.10 |
| 1234 | 371.0 | 43.217 | 0.43 | 0.53 |
| 1273 | 406.4 | 45.350 | 0.30 | 1.47 |
| 1313 | 417.9 | 46.219 | 0.24 | 2.54 |
| 1353 | 459.6 | 47.875 | 0.10 | 4.48 |
| 1393 | 494.7 | 51.211 | 0.03 | 8.67 |
| 1433 | 516.3 | 52.973 | 0.01 | 12.73 |
| 1472 | 537.7 | 56.612 | 0.01 | 14.03 |
| 1512 | 560.6 | 58.498 | 0.00 | 15.98 |
| 1552 | 565.4 | 59.763 | 0.00 | 18.71 |

Another run, with the order's mean over the atoms, and the least move among the elements:

| T (K) | Enthalpy (meV/atom) | V (Å³/atom) | Mean order | Move |
| --- | --- | --- | --- | --- |
| 120 | 0.0 | 36.486 | 0.97 | 0.00 |
| 160 | 10.6 | 36.375 | 0.96 | 0.00 |
| 199 | 22.3 | 36.607 | 0.94 | 0.00 |
| 239 | 32.8 | 36.911 | 0.92 | 0.00 |
| 279 | 41.4 | 37.181 | 0.91 | 0.00 |
| 319 | 52.0 | 37.133 | 0.89 | 0.00 |
| 358 | 63.3 | 37.094 | 0.87 | 0.00 |
| 398 | 70.9 | 37.051 | 0.85 | 0.02 |
| 438 | 86.7 | 37.409 | 0.84 | 0.01 |
| 478 | 99.2 | 37.693 | 0.83 | 0.01 |
| 518 | 109.5 | 38.043 | 0.81 | 0.01 |
| 557 | 114.9 | 37.884 | 0.82 | 0.01 |
| 597 | 129.5 | 37.914 | 0.80 | 0.01 |
| 637 | 138.9 | 38.164 | 0.80 | 0.01 |
| 677 | 152.1 | 38.782 | 0.79 | 0.01 |
| 716 | 168.3 | 38.655 | 0.76 | 0.02 |
| 756 | 176.0 | 38.903 | 0.76 | 0.02 |
| 796 | 185.8 | 38.732 | 0.76 | 0.02 |
| 836 | 204.1 | 39.151 | 0.75 | 0.02 |
| 876 | 212.3 | 39.059 | 0.76 | 0.02 |
| 915 | 227.9 | 39.351 | 0.74 | 0.03 |
| 955 | 244.8 | 40.157 | 0.70 | 0.03 |
| 995 | 250.1 | 40.523 | 0.68 | 0.05 |
| 1035 | 278.6 | 41.626 | 0.59 | 0.13 |
| 1074 | 294.5 | 41.692 | 0.58 | 0.11 |
| 1114 | 287.6 | 41.172 | 0.61 | 0.23 |
| 1154 | 294.4 | 41.018 | 0.63 | 0.25 |
| 1194 | 309.3 | 41.639 | 0.58 | 0.14 |
| 1234 | 329.2 | 42.285 | 0.50 | 0.29 |
| 1273 | 352.7 | 42.345 | 0.50 | 0.19 |
| 1313 | 359.1 | 42.260 | 0.45 | 0.27 |
| 1353 | 399.9 | 43.022 | 0.22 | 1.32 |
| 1393 | 455.7 | 44.879 | 0.06 | 2.22 |
| 1433 | 485.1 | 46.962 | 0.03 | 6.04 |
| 1472 | 513.0 | 49.528 | 0.02 | 11.17 |
| 1512 | 546.4 | 51.930 | 0.00 | 16.30 |
| 1552 | 555.9 | 53.385 | 0.00 | 19.65 |
| 1592 | 569.7 | 53.534 | 0.01 | 15.13 |

Read in the same way, the runs give:

| Run | Order lost (K) | Flows (K) |
| --- | --- | --- |
| 1 | 1154 | 1353 |
| 2 | 1313 | 1313 |
| 3 | 1353 | 1393 |

Over 3 independent heating runs the order was lost at 1273 ± 61 K. That error is the runs' scatter, and leaves out the potential's own. It is the standard error of the mean, or half the step between rows if that is larger.

## The crystal beside its own melt

A second copy of the box was melted, and cooled to 960 K. That melt and the crystal were each followed there for 8 ps at zero pressure. The enthalpy is from the crystal at rest. Errors are from five blocks, and are doubled, since blocks so short are correlated.

|  | Enthalpy (meV/atom) | V (Å³/atom) |
| --- | --- | --- |
| Crystal | 268.7 ± 6.0 | 39.991 ± 0.137 |
| Melt | 414.3 ± 4.8 | 58.096 ± 1.969 |

So the difference in enthalpy at that temperature is 414.3 − 268.7 = 146 ± 8 meV per atom, and the volume changes by 58.096/39.991 − 1 = 45%. A melt that is thick at that temperature may not have had time to settle, which those errors leave out. This is not given as a heat of melting, since a separate melt at 1120 K took 70.0 Å³ per atom, against 66.5 in a shorter run.

That separate melt had volumes of 66.96, 69.28, 69.85, 69.54, 68.43, 70.14, 70.83, 73.41, 70.93 and 70.95 Å³ per atom in successive tenths of its run.

A surface takes away the barrier to melting, so such a melt was stacked on a slab of the crystal 56.3 Å thick, cut across the c axis where that leaves the least dipole. That gave 1008 atoms, 99.9 Å long, with two interfaces of 480 Å². Copies settled for 4 ps at each temperature and then ran for 40 ps at zero pressure. Melting takes up heat and freezing gives it out, so the enthalpy shows which side grows. The table has it in meV per atom, from the mean of each run's first three values.

| Time (ps) | 780 K | 880 K | 970 K | 1070 K | 1170 K | 1270 K |
| --- | --- | --- | --- | --- | --- | --- |
| 1 | 3.6 | -2.7 | 3.0 | 3.2 | 6.0 | -1.7 |
| 3 | -2.3 | 0.2 | -1.2 | -5.9 | -3.2 | -0.3 |
| 5 | -1.2 | 2.5 | -1.8 | 2.7 | -2.8 | 2.0 |
| 7 | -7.9 | 2.5 | -0.7 | 6.5 | -5.8 | 9.8 |
| 9 | -6.8 | -2.1 | 0.7 | 14.4 | 5.3 | 21.5 |
| 11 | -2.9 | 1.5 | -0.8 | 19.8 | 14.4 | 29.1 |
| 13 | -4.4 | 0.7 | -4.1 | 11.9 | 16.0 | 43.2 |
| 15 | -4.3 | -0.4 | -0.3 | 11.3 | 20.5 | 54.9 |
| 17 | -3.2 | 0.5 | -0.9 | 7.4 | 31.5 | 53.3 |
| 19 | -5.5 | 3.6 | 0.7 | 11.2 | 23.7 | 64.8 |
| 21 | -1.7 | -2.6 | 3.4 | 11.5 | 31.3 | 71.1 |
| 23 | -7.8 | -2.2 | 5.1 | 21.6 | 30.9 | 70.3 |
| 25 | -5.7 | -3.8 | 11.4 | 20.5 | 23.2 | 70.4 |
| 27 | -7.7 | -2.1 | 4.4 | 24.2 | 36.7 | 76.9 |
| 29 | -7.4 | -3.6 | 0.6 | 16.7 | 36.9 | 72.8 |
| 31 | -8.0 | -0.4 | 4.0 | 19.7 | 48.8 | 78.4 |
| 33 | -11.6 | -1.2 | 5.2 | 19.7 | 46.3 | 79.1 |
| 35 | -11.6 | -4.0 | 6.7 | 19.2 | 43.0 | 75.5 |
| 37 | -9.4 | -3.2 | 5.3 | 24.8 | 53.1 | 89.9 |
| 39 | -4.1 | -2.8 | 2.4 | 28.4 | 52.8 | 82.4 |

The mean of the last three values, over the melt's excess enthalpy of 146 meV per atom, is the run's rise. It misses what melted sooner, so it can be small in a hot run whose slab has gone. Its error is from the scatter between successive values, taken 1.6 times since they are correlated. The table also gives the share of each element's atoms in the slab that ended within 1.5 Å of where they began, and the share of the melt's atoms within 0.7 Å of the crystal's lattice, carried on beyond its faces, at the start and at the end. A run melts if its rise is over 6% and over twice its error. If instead no element kept 30% of its places, its slab counts as gone, by melting while it settled, provided that a colder run melted. Otherwise it has only left its places, as sliding would do too. It grows if half the melt ends on the lattice, or if the enthalpy fell by 6% and the share on the lattice rose by 10 points, since a cold melt also gives out heat by relaxing.

| T (K) | Rise (%) | Mg kept (%) | Te kept (%) | I kept (%) | Melt on the lattice (%) | Verdict |
| --- | --- | --- | --- | --- | --- | --- |
| 780 | -6 ± 2 | 97 | 100 | 98 | 4 to 1 | steady |
| 880 | -2 ± 2 | 75 | 75 | 75 | 2 to 2 | steady |
| 970 | 3 ± 2 | 49 | 50 | 50 | 2 to 1 | steady |
| 1070 | 17 ± 3 | 25 | 25 | 25 | 3 to 3 | melts |
| 1170 | 34 ± 4 | 3 | 15 | 8 | 1 to 2 | melts |
| 1270 | 57 ± 4 | 1 | 0 | 0 | 2 to 2 | melts |

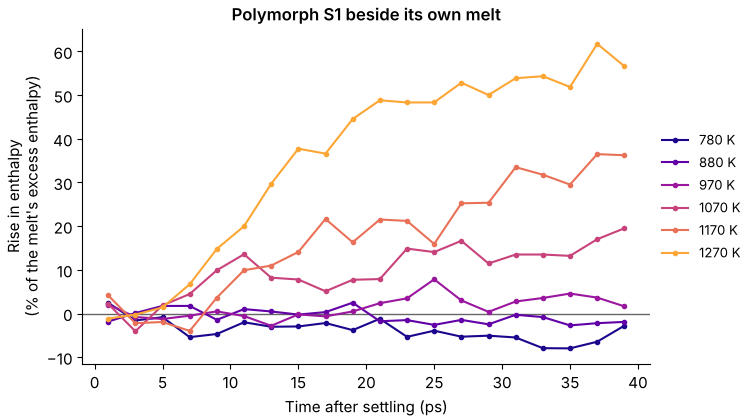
The enthalpy of a box of polymorph S1 and its melt against time, at 6 temperatures, from each run's start and as a share of the melt's excess enthalpy. A rising line is melting, and a falling one is growth or a relaxing melt. A level line is a slab that neither melts nor grows, or one that has already gone.

Beside its own melt it melted from 1070 K, and at 970 K did not clearly melt in 40 ps. It was never seen to grow, so the melting point may be well below 1070 K, and below runs in which the slab stood. A complex crystal grows far more slowly than it melts, and a slab this thin can melt a little below the bulk. This is melting to a liquid of the same composition, and a real sample may first split into other compounds, which takes longer than any of these runs.

## Runs at fixed temperatures

Independent runs began from the crystal at rest. Each settled for 10 ps and was measured for 20 ps at zero pressure, and then ran for 20 ps in its mean cell with a weak thermostat, so that the vibrations are undisturbed. The temperatures were chosen from the runs above. The enthalpy is measured from the crystal at rest, and errors are from five blocks.

| T set (K) | T found (K) | Enthalpy (meV/atom) | V (Å³/atom) | a (Å) | b (Å) | c (Å) | α (°) | β (°) | γ (°) |
| --- | --- | --- | --- | --- | --- | --- | --- | --- | --- |
| 300 | 301 | 79.3 ± 0.2 | 37.005 ± 0.051 | 7.213 ± 0.003 | 11.065 ± 0.007 | 14.572 ± 0.014 | 70.94 ± 0.14 | 80.44 ± 0.18 | 70.86 ± 0.05 |
| 475 | 473 | 126.8 ± 0.8 | 37.718 ± 0.040 | 7.266 ± 0.006 | 11.097 ± 0.010 | 14.668 ± 0.033 | 71.15 ± 0.22 | 80.48 ± 0.17 | 71.05 ± 0.07 |
| 650 | 642 | 175.1 ± 1.4 | 38.330 ± 0.048 | 7.306 ± 0.011 | 11.178 ± 0.015 | 14.672 ± 0.047 | 71.70 ± 0.51 | 81.21 ± 0.25 | 70.94 ± 0.16 |
| 800 | 800 | 221.4 ± 2.8 | 39.053 ± 0.026 | 7.328 ± 0.012 | 11.254 ± 0.007 | 14.898 ± 0.049 | 70.84 ± 0.38 | 80.20 ± 0.25 | 70.89 ± 0.23 |
| 975 | 974 | 277.6 ± 2.1 | 40.191 ± 0.188 | 7.412 ± 0.028 | 11.369 ± 0.040 | 14.988 ± 0.065 | 71.14 ± 0.27 | 80.85 ± 0.17 | 70.61 ± 0.09 |

A run that is still changing shows a drift. These are successive tenths of each measured stretch, as the enthalpy in meV per atom and V in Å³ per atom.

| Tenth | 300 K | 475 K | 650 K | 800 K | 975 K |
| --- | --- | --- | --- | --- | --- |
| 1 | 79.1, 37.125 | 125.7, 37.714 | 172.5, 38.370 | 234.1, 38.973 | 273.6, 40.565 |
| 2 | 78.4, 36.906 | 125.1, 37.997 | 170.3, 38.232 | 224.8, 39.076 | 278.4, 40.719 |
| 3 | 81.0, 36.802 | 128.9, 37.756 | 174.3, 38.440 | 212.7, 39.036 | 276.5, 40.767 |
| 4 | 76.7, 36.948 | 129.9, 37.639 | 175.9, 38.101 | 222.3, 39.030 | 277.6, 40.062 |
| 5 | 78.7, 37.119 | 126.1, 37.897 | 179.6, 38.420 | 223.9, 38.822 | 289.8, 40.460 |
| 6 | 80.2, 37.201 | 129.0, 37.597 | 177.8, 38.602 | 223.0, 39.360 | 281.3, 40.338 |
| 7 | 80.8, 36.958 | 127.3, 37.727 | 176.2, 38.433 | 224.3, 39.018 | 279.9, 40.181 |
| 8 | 78.5, 36.870 | 125.1, 37.628 | 169.5, 38.228 | 222.1, 38.954 | 266.2, 39.535 |
| 9 | 80.7, 37.035 | 122.9, 37.694 | 177.4, 38.268 | 209.7, 39.178 | 275.5, 39.491 |
| 10 | 79.0, 37.085 | 127.9, 37.533 | 177.5, 38.208 | 217.0, 39.087 | 277.0, 39.797 |

Straight lines were put through the runs at 300, 475, 650, 800 and 975 K. They take the two coldest runs, and further ones for as long as the framework stands, no element diffuses and the relaxed frame stays within 3 meV per atom of the coldest's (below). A line's slope is Σ (T − T̄) y / Σ (T − T̄)², where T is the temperature found and Σ (T − T̄)² = 279950 K². With y = ln V, the volume's expansion is 33.474/279950 = 120 ± 8 × 10⁻⁶/K. The same for a, b and c gives 38 ± 5, 41 ± 4 and 43 ± 8 × 10⁻⁶/K. With y the enthalpy in meV, the heat capacity is 82188/279950 = 0.2936 meV/K per atom, or 3.41 ± 0.06 k. The errors are from the blocks' errors, or from the points' scatter about the line where that is larger. These are means over that range with classical nuclei, and a classical harmonic crystal has exactly 3 k.

In polymorph S1 the volume had not settled at fixed temperature: over the 20 ps in which it was averaged, it drifted by −3.2% at 975 K. So that run's volume and enthalpy aren't equilibrium values, which the ± doesn't cover. The expansion and heat capacity partly measure that drift. The steady runs alone, from 300 to 800 K, give (107 ± 3) × 10⁻⁶/K and 3.30 ± 0.06 k per atom. The crystal's shorter run for comparison with its melt may be unsettled too, which the ± of the changes in enthalpy and volume on melting don't cover.

## Whether it survives

The last frame of each run was relaxed at 0 K, cell and all. A crystal that only vibrated returns to its starting energy, one that gathered defects ends above it, and an end below it is a lower structure or distortion that this box can hold. The framework counts as standing if the order's mean over the atoms is over 0.2 and some element's is over 0.3.

| T (K) | Mg order | Te order | I order | Mean order | Relaxed energy (meV/atom) | Relaxed V (Å³/atom) | Atoms off their sites |
| --- | --- | --- | --- | --- | --- | --- | --- |
| 300 | 0.95 | 0.97 | 0.90 | 0.92 | 0.0 | 36.094 | 0 |
| 475 | 0.92 | 0.96 | 0.84 | 0.87 | 0.0 | 36.099 | 0 |
| 650 | 0.88 | 0.95 | 0.78 | 0.81 | 0.0 | 36.094 | 0 |
| 800 | 0.82 | 0.93 | 0.71 | 0.75 | 0.0 | 36.095 | 0 |
| 975 | 0.76 | 0.91 | 0.63 | 0.68 | 0.0 | 36.095 | 0 |

The framework stood for 50 ps at 300, 475, 650, 800 and 975 K. Relaxed at 0 K, the last frame from 300, 475, 650, 800 and 975 K returned to the starting structure. No element's own diffusion was resolved while the framework stood.

## Thermal motion

The atoms' paths were followed over the last 40 ps of each run.

The mean squared displacement of Mg, in Å²:

| Time (ps) | 300 K | 475 K | 650 K | 800 K | 975 K |
| --- | --- | --- | --- | --- | --- |
| 0.05 | 0.059 | 0.095 | 0.131 | 0.163 | 0.195 |
| 0.10 | 0.102 | 0.171 | 0.245 | 0.315 | 0.387 |
| 0.15 | 0.092 | 0.168 | 0.257 | 0.349 | 0.453 |
| 0.26 | 0.138 | 0.231 | 0.341 | 0.458 | 0.611 |
| 0.46 | 0.143 | 0.239 | 0.368 | 0.513 | 0.732 |
| 0.77 | 0.144 | 0.240 | 0.376 | 0.532 | 0.801 |
| 1.33 | 0.146 | 0.245 | 0.393 | 0.543 | 0.851 |
| 2.29 | 0.135 | 0.224 | 0.361 | 0.511 | 0.867 |
| 3.98 | 0.144 | 0.233 | 0.356 | 0.483 | 0.706 |
| 6.02 | 0.119 | 0.213 | 0.366 | 0.502 | 0.854 |
| 8.01 | 0.144 | 0.241 | 0.360 | 0.519 | 0.755 |
| 10.00 | 0.135 | 0.230 | 0.370 | 0.480 | 0.864 |
| 11.98 | 0.127 | 0.238 | 0.374 | 0.512 | 0.772 |
| 13.97 | 0.149 | 0.223 | 0.364 | 0.502 | 0.793 |
| 16.01 | 0.128 | 0.236 | 0.364 | 0.487 | 0.731 |

The mean squared displacement of Te, in Å²:

| Time (ps) | 300 K | 475 K | 650 K | 800 K | 975 K |
| --- | --- | --- | --- | --- | --- |
| 0.05 | 0.014 | 0.021 | 0.029 | 0.037 | 0.043 |
| 0.10 | 0.038 | 0.059 | 0.081 | 0.103 | 0.122 |
| 0.15 | 0.055 | 0.085 | 0.119 | 0.152 | 0.183 |
| 0.26 | 0.093 | 0.145 | 0.204 | 0.259 | 0.314 |
| 0.46 | 0.129 | 0.205 | 0.285 | 0.371 | 0.469 |
| 0.77 | 0.132 | 0.206 | 0.302 | 0.419 | 0.574 |
| 1.33 | 0.124 | 0.183 | 0.280 | 0.398 | 0.524 |
| 2.29 | 0.132 | 0.204 | 0.278 | 0.400 | 0.493 |
| 3.98 | 0.119 | 0.176 | 0.256 | 0.334 | 0.458 |
| 6.02 | 0.090 | 0.163 | 0.258 | 0.411 | 0.496 |
| 8.01 | 0.139 | 0.194 | 0.258 | 0.351 | 0.504 |
| 10.00 | 0.105 | 0.162 | 0.265 | 0.382 | 0.523 |
| 11.98 | 0.110 | 0.188 | 0.261 | 0.357 | 0.468 |
| 13.97 | 0.136 | 0.159 | 0.272 | 0.335 | 0.503 |
| 16.01 | 0.110 | 0.172 | 0.232 | 0.361 | 0.461 |

The mean squared displacement of I, in Å²:

| Time (ps) | 300 K | 475 K | 650 K | 800 K | 975 K |
| --- | --- | --- | --- | --- | --- |
| 0.05 | 0.015 | 0.023 | 0.032 | 0.040 | 0.048 |
| 0.10 | 0.051 | 0.080 | 0.110 | 0.137 | 0.166 |
| 0.15 | 0.092 | 0.145 | 0.203 | 0.254 | 0.310 |
| 0.26 | 0.148 | 0.239 | 0.340 | 0.433 | 0.545 |
| 0.46 | 0.159 | 0.266 | 0.383 | 0.513 | 0.694 |
| 0.77 | 0.160 | 0.258 | 0.386 | 0.529 | 0.761 |
| 1.33 | 0.152 | 0.243 | 0.372 | 0.499 | 0.712 |
| 2.29 | 0.153 | 0.238 | 0.348 | 0.489 | 0.725 |
| 3.98 | 0.147 | 0.233 | 0.343 | 0.444 | 0.617 |
| 6.02 | 0.119 | 0.212 | 0.347 | 0.491 | 0.730 |
| 8.01 | 0.157 | 0.243 | 0.344 | 0.470 | 0.671 |
| 10.00 | 0.138 | 0.228 | 0.346 | 0.462 | 0.711 |
| 11.98 | 0.136 | 0.238 | 0.346 | 0.477 | 0.638 |
| 13.97 | 0.163 | 0.227 | 0.352 | 0.470 | 0.704 |
| 16.01 | 0.138 | 0.228 | 0.345 | 0.450 | 0.636 |

U is the variance of an atom's position along one direction, for the atoms that kept to one site, with their mean position over each picosecond within 1 Å of it, and B = 8π²U is the thermal factor that diffraction would measure. Their errors are from the scatter among copies of one site, and from how far the run was off its temperature, and are doubled, since the copies don't move independently. The counts and the furthest move compare an atom's mean position in the last picosecond with that in the first, so they leave out vibration and fast turning. D is a sixth of the slope of the mean squared displacement, between a tenth and four tenths of the run. It is resolved if it's over three times its error, from resampling the atoms, and ten atoms went beyond 2 Å, or if it's over twice its error and five went beyond 6 Å. The element then diffuses if two went beyond 6 Å, and otherwise D is an upper limit. Short of that, it changes place if any atom went beyond 2 Å, and strays if over a quarter of its atoms didn't keep to one site. Otherwise it vibrates, off its site if half its atoms ended over 0.5 Å from any.

| T (K) | Element | Atoms | Kept one site | Median from a site (Å) | U (Å²) | B (Å²) | Over 2 Å | Over 6 Å | Furthest (Å) | D (cm²/s) | Verdict |
| --- | --- | --- | --- | --- | --- | --- | --- | --- | --- | --- | --- |
| 300 | Mg | 72 | 72 | 0.08 | 0.0225 ± 0.0003 | 1.77 ± 0.02 | 0 | 0 | 0.2 | not resolved | vibrates |
| 300 | Te | 24 | 24 | 0.09 | 0.0190 ± 0.0005 | 1.50 ± 0.04 | 0 | 0 | 0.2 | not resolved | vibrates |
| 300 | I | 240 | 240 | 0.09 | 0.0236 ± 0.0003 | 1.86 ± 0.02 | 0 | 0 | 0.2 | not resolved | vibrates |
| 475 | Mg | 72 | 72 | 0.08 | 0.0382 ± 0.0007 | 3.02 ± 0.05 | 0 | 0 | 0.4 | not resolved | vibrates |
| 475 | Te | 24 | 24 | 0.17 | 0.0294 ± 0.0008 | 2.32 ± 0.06 | 0 | 0 | 0.3 | not resolved | vibrates |
| 475 | I | 240 | 240 | 0.11 | 0.0382 ± 0.0005 | 3.02 ± 0.04 | 0 | 0 | 0.4 | not resolved | vibrates |
| 650 | Mg | 72 | 72 | 0.13 | 0.0604 ± 0.0017 | 4.77 ± 0.13 | 0 | 0 | 0.6 | not resolved | vibrates |
| 650 | Te | 24 | 24 | 0.14 | 0.0432 ± 0.0017 | 3.41 ± 0.13 | 0 | 0 | 0.4 | not resolved | vibrates |
| 650 | I | 240 | 240 | 0.14 | 0.0575 ± 0.0015 | 4.54 ± 0.12 | 0 | 0 | 0.6 | not resolved | vibrates |
| 800 | Mg | 72 | 72 | 0.22 | 0.0848 ± 0.0014 | 6.70 ± 0.11 | 0 | 0 | 0.5 | not resolved | vibrates |
| 800 | Te | 24 | 24 | 0.25 | 0.0604 ± 0.0021 | 4.77 ± 0.16 | 0 | 0 | 0.4 | not resolved | vibrates |
| 800 | I | 240 | 240 | 0.23 | 0.0784 ± 0.0008 | 6.19 ± 0.06 | 0 | 0 | 0.9 | not resolved | vibrates |
| 975 | Mg | 72 | 70 | 0.29 | 0.1301 ± 0.0020 | 10.28 ± 0.16 | 0 | 0 | 0.9 | not resolved | vibrates |
| 975 | Te | 24 | 24 | 0.26 | 0.0807 ± 0.0026 | 6.37 ± 0.20 | 0 | 0 | 0.8 | not resolved | vibrates |
| 975 | I | 240 | 238 | 0.27 | 0.1129 ± 0.0012 | 8.91 ± 0.09 | 0 | 0 | 1.1 | not resolved | vibrates |

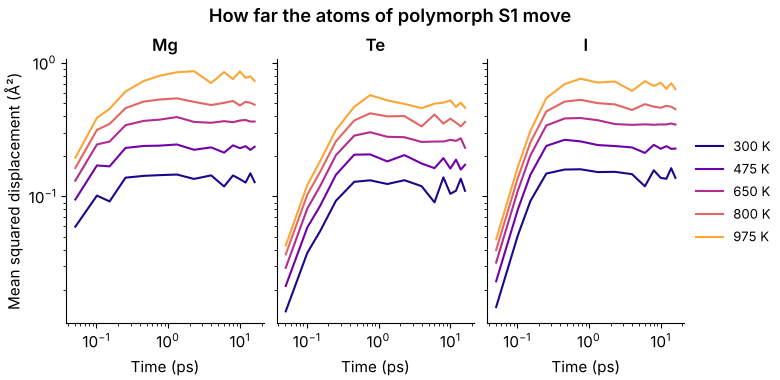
Each element's mean squared displacement against time in polymorph S1, with no defects put in. A level line is bounded motion, such as vibration or a group's turning, and one that keeps rising is hopping, diffusion or the sliding of layers or chains.

## Radial distributions

g(r) is the density of one element's atoms at a distance r from another's, over their mean density. It was gathered in the mean cell in steps of 0.05 Å, and is printed in steps of 0.1 Å from the first that isn't empty.

At 300 K:

| r (Å) | Mg–Mg | Mg–Te | Mg–I | Te–Te | Te–I | I–I |
| --- | --- | --- | --- | --- | --- | --- |
| 2.55 | 0 | 0 | 0.01 | 0 | 0.03 | 0 |
| 2.65 | 0 | 0 | 0.54 | 0 | 2.22 | 0 |
| 2.75 | 0 | 0 | 4.05 | 0 | 6.67 | 0 |
| 2.85 | 0 | 0 | 8.81 | 0 | 4.74 | 0 |
| 2.95 | 0 | 0 | 8.48 | 0 | 4.16 | 0 |
| 3.05 | 0 | 0 | 4.58 | 0 | 2.84 | 0 |
| 3.15 | 0 | 0 | 1.73 | 0 | 2.63 | 0 |
| 3.25 | 0 | 0 | 0.51 | 0 | 2.48 | 0 |
| 3.35 | 0 | 0 | 0.14 | 0 | 1.66 | 0 |
| 3.45 | 0 | 0 | 0.05 | 0 | 0.58 | 0 |
| 3.55 | 0 | 0 | 0.01 | 0 | 0.14 | 0.01 |
| 3.65 | 0.02 | 0 | 0.01 | 0 | 0.02 | 0.07 |
| 3.75 | 0.24 | 0 | 0 | 0 | 0 | 0.33 |
| 3.85 | 1.00 | 0.03 | 0 | 0 | 0 | 1.14 |
| 3.95 | 3.66 | 0.21 | 0 | 0 | 0 | 3.06 |
| 4.05 | 7.60 | 0.76 | 0 | 0 | 0 | 5.26 |
| 4.15 | 10.31 | 2.34 | 0 | 0 | 0 | 6.31 |
| 4.25 | 9.04 | 3.58 | 0 | 0.04 | 0 | 5.37 |
| 4.35 | 5.13 | 3.93 | 0 | 0.11 | 0 | 3.48 |
| 4.45 | 1.84 | 2.64 | 0 | 0.85 | 0.04 | 1.85 |
| 4.55 | 0.52 | 0.96 | 0.02 | 2.57 | 0.10 | 0.85 |
| 4.65 | 0.08 | 0.29 | 0.07 | 4.54 | 0.31 | 0.37 |
| 4.75 | 0 | 0.04 | 0.26 | 5.85 | 0.59 | 0.13 |
| 4.85 | 0 | 0 | 0.75 | 2.92 | 0.96 | 0.04 |
| 4.95 | 0 | 0 | 1.54 | 1.38 | 1.39 | 0.01 |
| 5.05 | 0 | 0 | 2.17 | 0.22 | 1.84 | 0.01 |
| 5.15 | 0 | 0 | 2.22 | 0.05 | 2.01 | 0 |
| 5.25 | 0 | 0 | 1.74 | 0 | 2.04 | 0.01 |
| 5.35 | 0 | 0 | 1.23 | 0 | 1.52 | 0.04 |
| 5.45 | 0 | 0 | 1.01 | 0 | 1.00 | 0.10 |
| 5.55 | 0 | 0 | 1.11 | 0 | 0.44 | 0.27 |
| 5.65 | 0 | 0 | 1.20 | 0 | 0.16 | 0.58 |
| 5.75 | 0 | 0 | 1.13 | 0 | 0.06 | 1.05 |
| 5.85 | 0 | 0 | 0.86 | 0 | 0.07 | 1.43 |
| 5.95 | 0 | 0 | 0.54 | 0 | 0.13 | 1.36 |

At 475 K:

| r (Å) | Mg–Mg | Mg–Te | Mg–I | Te–Te | Te–I | I–I |
| --- | --- | --- | --- | --- | --- | --- |
| 2.55 | 0 | 0 | 0.11 | 0 | 0.22 | 0 |
| 2.65 | 0 | 0 | 1.31 | 0 | 2.88 | 0 |
| 2.75 | 0 | 0 | 4.49 | 0 | 5.52 | 0 |
| 2.85 | 0 | 0 | 7.44 | 0 | 4.86 | 0 |
| 2.95 | 0 | 0 | 7.11 | 0 | 4.06 | 0 |
| 3.05 | 0 | 0 | 4.54 | 0 | 3.14 | 0 |
| 3.15 | 0 | 0 | 2.37 | 0 | 2.67 | 0 |
| 3.25 | 0 | 0 | 1.05 | 0 | 2.31 | 0 |
| 3.35 | 0 | 0 | 0.45 | 0 | 1.65 | 0 |
| 3.45 | 0.01 | 0 | 0.17 | 0 | 0.78 | 0.01 |
| 3.55 | 0.03 | 0 | 0.09 | 0 | 0.27 | 0.06 |
| 3.65 | 0.12 | 0 | 0.04 | 0 | 0.11 | 0.19 |
| 3.75 | 0.60 | 0.03 | 0.02 | 0 | 0.05 | 0.61 |
| 3.85 | 1.62 | 0.10 | 0.01 | 0 | 0.02 | 1.56 |
| 3.95 | 3.64 | 0.37 | 0 | 0 | 0.01 | 3.06 |
| 4.05 | 6.42 | 1.15 | 0 | 0 | 0 | 4.44 |
| 4.15 | 7.96 | 1.83 | 0 | 0 | 0 | 5.05 |
| 4.25 | 7.94 | 3.02 | 0 | 0.08 | 0.01 | 4.58 |
| 4.35 | 5.59 | 3.21 | 0 | 0.34 | 0.02 | 3.57 |
| 4.45 | 3.43 | 2.54 | 0.02 | 1.26 | 0.09 | 2.36 |
| 4.55 | 1.65 | 1.42 | 0.07 | 3.03 | 0.18 | 1.42 |
| 4.65 | 0.55 | 0.66 | 0.18 | 3.73 | 0.30 | 0.81 |
| 4.75 | 0.13 | 0.33 | 0.42 | 4.00 | 0.54 | 0.39 |
| 4.85 | 0.02 | 0.15 | 0.79 | 2.83 | 0.89 | 0.21 |
| 4.95 | 0 | 0.05 | 1.31 | 2.33 | 1.22 | 0.10 |
| 5.05 | 0 | 0.01 | 1.73 | 0.90 | 1.55 | 0.06 |
| 5.15 | 0 | 0 | 1.88 | 0.27 | 1.79 | 0.04 |
| 5.25 | 0 | 0 | 1.74 | 0 | 1.70 | 0.03 |
| 5.35 | 0 | 0 | 1.49 | 0 | 1.59 | 0.07 |
| 5.45 | 0 | 0 | 1.20 | 0 | 1.16 | 0.15 |
| 5.55 | 0 | 0 | 1.07 | 0 | 0.77 | 0.31 |
| 5.65 | 0 | 0 | 1.00 | 0 | 0.42 | 0.58 |
| 5.75 | 0 | 0 | 0.95 | 0 | 0.23 | 0.87 |
| 5.85 | 0 | 0 | 0.83 | 0 | 0.20 | 1.13 |
| 5.95 | 0 | 0 | 0.68 | 0 | 0.26 | 1.15 |

At 650 K:

| r (Å) | Mg–Mg | Mg–Te | Mg–I | Te–Te | Te–I | I–I |
| --- | --- | --- | --- | --- | --- | --- |
| 2.45 | 0 | 0 | 0.02 | 0 | 0.01 | 0 |
| 2.55 | 0 | 0 | 0.37 | 0 | 0.37 | 0 |
| 2.65 | 0 | 0 | 1.94 | 0 | 2.62 | 0 |
| 2.75 | 0 | 0 | 4.71 | 0 | 5.74 | 0 |
| 2.85 | 0 | 0 | 6.56 | 0 | 4.98 | 0 |
| 2.95 | 0 | 0 | 5.84 | 0 | 3.86 | 0 |
| 3.05 | 0 | 0 | 4.20 | 0 | 2.89 | 0 |
| 3.15 | 0 | 0 | 2.60 | 0 | 2.65 | 0 |
| 3.25 | 0 | 0 | 1.47 | 0 | 2.23 | 0 |
| 3.35 | 0.01 | 0 | 0.80 | 0 | 1.57 | 0.01 |
| 3.45 | 0.02 | 0 | 0.38 | 0 | 0.91 | 0.04 |
| 3.55 | 0.12 | 0.01 | 0.23 | 0 | 0.51 | 0.16 |
| 3.65 | 0.36 | 0.05 | 0.12 | 0 | 0.24 | 0.40 |
| 3.75 | 0.96 | 0.03 | 0.06 | 0 | 0.13 | 0.94 |
| 3.85 | 2.03 | 0.22 | 0.04 | 0 | 0.07 | 1.82 |
| 3.95 | 3.42 | 0.62 | 0.01 | 0 | 0.01 | 2.90 |
| 4.05 | 5.42 | 1.06 | 0.01 | 0.09 | 0.01 | 3.85 |
| 4.15 | 6.62 | 1.45 | 0.01 | 0 | 0.01 | 4.23 |
| 4.25 | 6.49 | 2.25 | 0.01 | 0 | 0.02 | 3.98 |
| 4.35 | 5.53 | 2.58 | 0.02 | 0.35 | 0.03 | 3.32 |
| 4.45 | 4.12 | 2.46 | 0.05 | 0.84 | 0.10 | 2.50 |
| 4.55 | 2.40 | 1.97 | 0.13 | 2.53 | 0.19 | 1.73 |
| 4.65 | 1.29 | 1.04 | 0.25 | 3.05 | 0.38 | 1.14 |
| 4.75 | 0.70 | 0.68 | 0.50 | 3.41 | 0.60 | 0.69 |
| 4.85 | 0.24 | 0.29 | 0.81 | 3.25 | 0.86 | 0.41 |
| 4.95 | 0.09 | 0.13 | 1.17 | 2.52 | 1.07 | 0.25 |
| 5.05 | 0.03 | 0.04 | 1.45 | 1.37 | 1.40 | 0.16 |
| 5.15 | 0.01 | 0.02 | 1.63 | 0.69 | 1.51 | 0.11 |
| 5.25 | 0 | 0 | 1.64 | 0.40 | 1.50 | 0.11 |
| 5.35 | 0 | 0 | 1.47 | 0.15 | 1.39 | 0.13 |
| 5.45 | 0 | 0 | 1.31 | 0.02 | 1.14 | 0.21 |
| 5.55 | 0 | 0 | 1.17 | 0 | 0.97 | 0.36 |
| 5.65 | 0 | 0 | 1.02 | 0 | 0.66 | 0.56 |
| 5.75 | 0 | 0 | 0.89 | 0 | 0.48 | 0.74 |
| 5.85 | 0 | 0 | 0.82 | 0 | 0.40 | 0.90 |
| 5.95 | 0 | 0 | 0.72 | 0.02 | 0.39 | 0.92 |

At 800 K:

| r (Å) | Mg–Mg | Mg–Te | Mg–I | Te–Te | Te–I | I–I |
| --- | --- | --- | --- | --- | --- | --- |
| 2.45 | 0 | 0 | 0.07 | 0 | 0.01 | 0 |
| 2.55 | 0 | 0 | 0.70 | 0 | 0.59 | 0 |
| 2.65 | 0 | 0 | 2.53 | 0 | 3.11 | 0 |
| 2.75 | 0 | 0 | 4.75 | 0 | 5.13 | 0 |
| 2.85 | 0 | 0 | 5.74 | 0 | 5.03 | 0 |
| 2.95 | 0 | 0 | 5.20 | 0 | 3.71 | 0 |
| 3.05 | 0 | 0 | 3.80 | 0 | 3.08 | 0 |
| 3.15 | 0 | 0 | 2.56 | 0 | 2.45 | 0 |
| 3.25 | 0 | 0 | 1.64 | 0 | 2.16 | 0.01 |
| 3.35 | 0.01 | 0 | 1.03 | 0 | 1.48 | 0.03 |
| 3.45 | 0.08 | 0 | 0.62 | 0 | 1.04 | 0.09 |
| 3.55 | 0.27 | 0 | 0.36 | 0 | 0.67 | 0.24 |
| 3.65 | 0.50 | 0.05 | 0.25 | 0 | 0.35 | 0.54 |
| 3.75 | 1.37 | 0.07 | 0.14 | 0 | 0.18 | 1.09 |
| 3.85 | 2.46 | 0.32 | 0.09 | 0 | 0.08 | 1.84 |
| 3.95 | 3.42 | 0.69 | 0.05 | 0 | 0.05 | 2.74 |
| 4.05 | 4.61 | 1.01 | 0.04 | 0.04 | 0.04 | 3.40 |
| 4.15 | 5.59 | 1.62 | 0.04 | 0.09 | 0.03 | 3.74 |
| 4.25 | 5.40 | 2.23 | 0.03 | 0.37 | 0.04 | 3.65 |
| 4.35 | 5.25 | 2.14 | 0.06 | 0.59 | 0.05 | 3.16 |
| 4.45 | 4.08 | 1.97 | 0.11 | 1.42 | 0.12 | 2.55 |
| 4.55 | 3.02 | 1.78 | 0.20 | 1.78 | 0.27 | 1.93 |
| 4.65 | 1.81 | 1.22 | 0.35 | 2.19 | 0.37 | 1.36 |
| 4.75 | 1.07 | 0.86 | 0.52 | 2.46 | 0.53 | 0.95 |
| 4.85 | 0.69 | 0.48 | 0.77 | 2.90 | 0.77 | 0.61 |
| 4.95 | 0.29 | 0.28 | 1.04 | 2.45 | 1.01 | 0.41 |
| 5.05 | 0.14 | 0.16 | 1.28 | 1.98 | 1.20 | 0.26 |
| 5.15 | 0.06 | 0.07 | 1.45 | 1.23 | 1.34 | 0.18 |
| 5.25 | 0.03 | 0.05 | 1.47 | 0.64 | 1.42 | 0.17 |
| 5.35 | 0 | 0 | 1.46 | 0.39 | 1.35 | 0.19 |
| 5.45 | 0.01 | 0 | 1.30 | 0.17 | 1.19 | 0.25 |
| 5.55 | 0 | 0 | 1.15 | 0 | 1.00 | 0.37 |
| 5.65 | 0 | 0 | 1.01 | 0.05 | 0.81 | 0.50 |
| 5.75 | 0 | 0 | 0.94 | 0 | 0.63 | 0.65 |
| 5.85 | 0.01 | 0.01 | 0.85 | 0.04 | 0.54 | 0.80 |
| 5.95 | 0 | 0 | 0.76 | 0.02 | 0.53 | 0.83 |

At 975 K:

| r (Å) | Mg–Mg | Mg–Te | Mg–I | Te–Te | Te–I | I–I |
| --- | --- | --- | --- | --- | --- | --- |
| 2.35 | 0 | 0 | 0.01 | 0 | 0 | 0 |
| 2.45 | 0 | 0 | 0.14 | 0 | 0.06 | 0 |
| 2.55 | 0 | 0 | 0.92 | 0 | 0.81 | 0 |
| 2.65 | 0 | 0 | 2.79 | 0 | 3.00 | 0 |
| 2.75 | 0 | 0 | 4.73 | 0 | 4.93 | 0 |
| 2.85 | 0 | 0 | 5.31 | 0 | 4.99 | 0 |
| 2.95 | 0 | 0 | 4.70 | 0 | 3.89 | 0 |
| 3.05 | 0 | 0 | 3.69 | 0 | 3.02 | 0 |
| 3.15 | 0.02 | 0 | 2.61 | 0 | 2.47 | 0.01 |
| 3.25 | 0.01 | 0 | 1.75 | 0 | 2.18 | 0.02 |
| 3.35 | 0.08 | 0 | 1.15 | 0 | 1.52 | 0.05 |
| 3.45 | 0.14 | 0 | 0.72 | 0 | 1.10 | 0.13 |
| 3.55 | 0.39 | 0.03 | 0.53 | 0 | 0.72 | 0.31 |
| 3.65 | 0.72 | 0.06 | 0.30 | 0 | 0.47 | 0.65 |
| 3.75 | 1.48 | 0.20 | 0.24 | 0 | 0.26 | 1.17 |
| 3.85 | 1.99 | 0.27 | 0.18 | 0 | 0.12 | 1.80 |
| 3.95 | 3.02 | 0.62 | 0.13 | 0 | 0.11 | 2.58 |
| 4.05 | 3.97 | 0.87 | 0.09 | 0 | 0.06 | 3.06 |
| 4.15 | 5.04 | 1.43 | 0.06 | 0.18 | 0.05 | 3.34 |
| 4.25 | 4.86 | 1.78 | 0.09 | 0.55 | 0.07 | 3.27 |
| 4.35 | 4.64 | 2.09 | 0.10 | 0.36 | 0.08 | 2.92 |
| 4.45 | 4.11 | 1.90 | 0.13 | 1.39 | 0.14 | 2.50 |
| 4.55 | 3.30 | 1.67 | 0.26 | 1.66 | 0.22 | 2.00 |
| 4.65 | 2.27 | 1.31 | 0.37 | 2.08 | 0.35 | 1.56 |
| 4.75 | 1.62 | 1.06 | 0.53 | 2.29 | 0.47 | 1.17 |
| 4.85 | 1.20 | 0.60 | 0.75 | 2.69 | 0.68 | 0.85 |
| 4.95 | 0.73 | 0.46 | 0.92 | 2.05 | 0.79 | 0.61 |
| 5.05 | 0.38 | 0.28 | 1.14 | 1.92 | 1.07 | 0.46 |
| 5.15 | 0.24 | 0.23 | 1.29 | 1.32 | 1.22 | 0.35 |
| 5.25 | 0.12 | 0.12 | 1.28 | 1.44 | 1.31 | 0.28 |
| 5.35 | 0.05 | 0.07 | 1.34 | 0.48 | 1.28 | 0.27 |
| 5.45 | 0.03 | 0.05 | 1.26 | 0.33 | 1.19 | 0.32 |
| 5.55 | 0.02 | 0.02 | 1.17 | 0.07 | 1.01 | 0.39 |
| 5.65 | 0.02 | 0 | 1.06 | 0.12 | 0.99 | 0.49 |
| 5.75 | 0.01 | 0 | 0.97 | 0.07 | 0.83 | 0.61 |
| 5.85 | 0.01 | 0.01 | 0.92 | 0.02 | 0.72 | 0.69 |
| 5.95 | 0.01 | 0.01 | 0.85 | 0 | 0.69 | 0.74 |

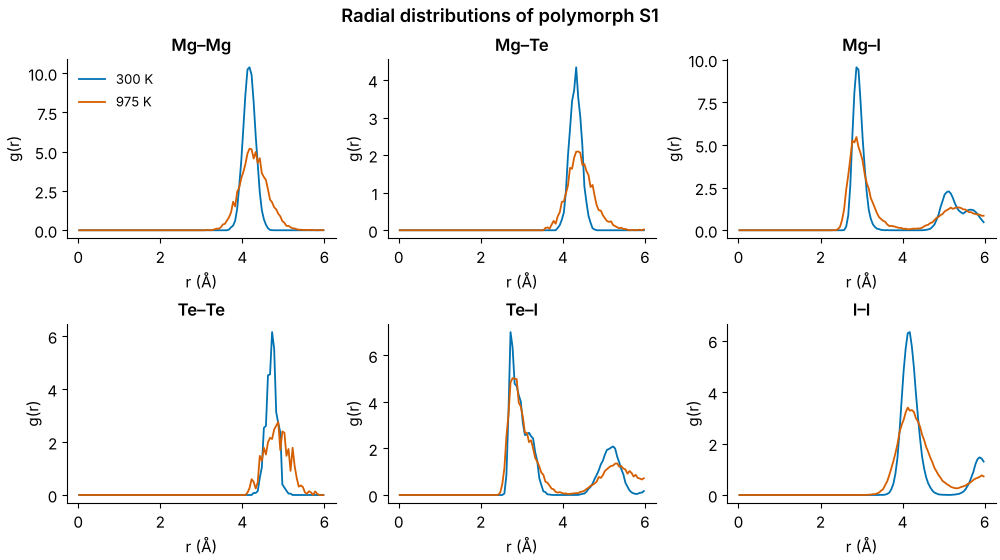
The radial distribution of each pair of elements in polymorph S1, at 300 and 975 K.

The number of neighbours is the integral of 4πr²ρ g(r) out to the minimum after the first peak, on the finer steps. A peak under 0.8 doesn't count, and a pair is left out unless g(r), smoothed, then falls to under 1 and under 0.6 of the peak within the range gathered.

| T (K) | Pair | Peak (Å) | Height | Minimum (Å) | Of the second round the first | Of the first round the second |
| --- | --- | --- | --- | --- | --- | --- |
| 300 | Mg–Mg | 4.17 | 10.4 | 4.90 | 5.00 | 5.00 |
| 475 | Mg–Mg | 4.23 | 8.4 | 5.10 | 5.00 | 5.00 |
| 650 | Mg–Mg | 4.23 | 7.0 | 5.35 | 5.00 | 5.00 |
| 800 | Mg–Mg | 4.17 | 5.7 | 5.60 | 5.00 | 5.00 |
| 975 | Mg–Mg | 4.17 | 5.2 | 5.85 | 5.00 | 5.00 |
| 300 | Mg–Te | 4.33 | 4.3 | 4.95 | 0.67 | 2.00 |
| 475 | Mg–Te | 4.28 | 3.5 | 5.30 | 0.67 | 2.00 |
| 650 | Mg–Te | 4.42 | 2.8 | 5.35 | 0.67 | 2.00 |
| 800 | Mg–Te | 4.23 | 2.3 | 5.45 | 0.67 | 2.00 |
| 975 | Mg–Te | 4.38 | 2.1 | 5.75 | 0.67 | 2.01 |
| 300 | Mg–I | 2.88 | 9.6 | 3.90 | 6.00 | 1.80 |
| 475 | Mg–I | 2.88 | 7.6 | 4.20 | 6.00 | 1.80 |
| 650 | Mg–I | 2.88 | 6.7 | 4.15 | 6.00 | 1.80 |
| 800 | Mg–I | 2.88 | 5.8 | 4.20 | 5.99 | 1.80 |
| 975 | Mg–I | 2.88 | 5.5 | 4.15 | 5.96 | 1.79 |
| 300 | Te–Te | 4.73 | 6.2 | 5.35 | 1.00 | 1.00 |
| 475 | Te–Te | 4.73 | 4.5 | 5.35 | 1.00 | 1.00 |
| 650 | Te–Te | 4.83 | 3.6 | 5.65 | 1.00 | 1.00 |
| 800 | Te–Te | 4.83 | 3.4 | 5.80 | 1.00 | 1.00 |
| 300 | Te–I | 2.73 | 7.0 | 3.90 | 6.00 | 0.60 |
| 475 | Te–I | 2.78 | 5.6 | 4.10 | 6.00 | 0.60 |
| 650 | Te–I | 2.78 | 6.0 | 4.10 | 6.00 | 0.60 |
| 800 | Te–I | 2.83 | 5.2 | 4.15 | 6.00 | 0.60 |
| 975 | Te–I | 2.78 | 5.0 | 4.15 | 5.98 | 0.60 |
| 300 | I–I | 4.17 | 6.3 | 5.15 | 12.00 | 12.00 |
| 475 | I–I | 4.17 | 5.1 | 5.20 | 12.02 | 12.02 |
| 650 | I–I | 4.17 | 4.2 | 5.25 | 12.04 | 12.04 |
| 800 | I–I | 4.23 | 3.8 | 5.25 | 12.00 | 12.00 |
| 975 | I–I | 4.12 | 3.4 | 5.35 | 12.03 | 12.03 |

## Vibrational spectra

Each element's spectrum is the power of the Fourier transform of its velocities, in overlapping windows of 4 ps, with the frequencies corrected for the time step. For comparison the 1008 harmonic modes of the same box were found at 0 K by finite displacements, up to 8.8 THz, and none is imaginary beyond 0.3i THz. The difference between the two is from expansion and anharmonic motion.

The spectrum of Mg in 1/THz, smoothed by a Gaussian of σ = 0.15 THz, up to 9.9 THz and without the empty rows:

| THz | Harmonic | 300 K | 475 K | 650 K | 800 K | 975 K |
| --- | --- | --- | --- | --- | --- | --- |
| 0.12 | 0.002 | 0.002 | 0.002 | 0.003 | 0.003 | 0.006 |
| 0.38 | 0.005 | 0.005 | 0.006 | 0.008 | 0.010 | 0.015 |
| 0.62 | 0.010 | 0.012 | 0.013 | 0.017 | 0.021 | 0.028 |
| 0.88 | 0.020 | 0.020 | 0.024 | 0.028 | 0.034 | 0.041 |
| 1.12 | 0.028 | 0.029 | 0.038 | 0.043 | 0.047 | 0.053 |
| 1.38 | 0.042 | 0.043 | 0.051 | 0.056 | 0.059 | 0.062 |
| 1.62 | 0.049 | 0.057 | 0.062 | 0.064 | 0.069 | 0.073 |
| 1.88 | 0.057 | 0.066 | 0.067 | 0.069 | 0.071 | 0.081 |
| 2.12 | 0.051 | 0.059 | 0.060 | 0.064 | 0.066 | 0.078 |
| 2.38 | 0.040 | 0.045 | 0.053 | 0.059 | 0.067 | 0.076 |
| 2.62 | 0.027 | 0.040 | 0.053 | 0.058 | 0.067 | 0.074 |
| 2.88 | 0.025 | 0.037 | 0.047 | 0.057 | 0.066 | 0.073 |
| 3.12 | 0.006 | 0.036 | 0.045 | 0.062 | 0.071 | 0.081 |
| 3.38 | 0.008 | 0.042 | 0.054 | 0.072 | 0.084 | 0.095 |
| 3.62 | 0.024 | 0.046 | 0.066 | 0.088 | 0.102 | 0.110 |
| 3.88 | 0.015 | 0.055 | 0.084 | 0.110 | 0.122 | 0.126 |
| 4.12 | 0.001 | 0.076 | 0.113 | 0.136 | 0.143 | 0.139 |
| 4.38 | 0.005 | 0.116 | 0.157 | 0.161 | 0.162 | 0.149 |
| 4.62 | 0.013 | 0.183 | 0.199 | 0.181 | 0.172 | 0.156 |
| 4.88 | 0.064 | 0.251 | 0.221 | 0.188 | 0.171 | 0.160 |
| 5.12 | 0.466 | 0.273 | 0.218 | 0.182 | 0.166 | 0.160 |
| 5.38 | 0.572 | 0.251 | 0.200 | 0.175 | 0.164 | 0.156 |
| 5.62 | 0.237 | 0.220 | 0.190 | 0.173 | 0.168 | 0.156 |
| 5.88 | 0.355 | 0.207 | 0.189 | 0.175 | 0.170 | 0.162 |
| 6.12 | 0.346 | 0.204 | 0.186 | 0.178 | 0.170 | 0.163 |
| 6.38 | 0.114 | 0.200 | 0.186 | 0.181 | 0.169 | 0.159 |
| 6.62 | 0.070 | 0.202 | 0.189 | 0.181 | 0.166 | 0.159 |
| 6.88 | 0.225 | 0.202 | 0.188 | 0.175 | 0.163 | 0.161 |
| 7.12 | 0.386 | 0.195 | 0.190 | 0.171 | 0.155 | 0.150 |
| 7.38 | 0.326 | 0.192 | 0.183 | 0.164 | 0.144 | 0.136 |
| 7.62 | 0.252 | 0.179 | 0.160 | 0.145 | 0.131 | 0.126 |
| 7.88 | 0.113 | 0.137 | 0.127 | 0.118 | 0.115 | 0.109 |
| 8.12 | 0.012 | 0.090 | 0.092 | 0.094 | 0.093 | 0.091 |
| 8.38 | 0.011 | 0.060 | 0.065 | 0.073 | 0.075 | 0.074 |
| 8.62 | 0.008 | 0.042 | 0.047 | 0.055 | 0.060 | 0.060 |
| 8.88 | 0.010 | 0.028 | 0.035 | 0.043 | 0.048 | 0.049 |
| 9.12 | 0.001 | 0.021 | 0.028 | 0.034 | 0.040 | 0.039 |
| 9.38 | 0.000 | 0.016 | 0.022 | 0.027 | 0.033 | 0.031 |
| 9.62 | 0.000 | 0.013 | 0.018 | 0.022 | 0.025 | 0.026 |
| 9.88 | 0.000 | 0.010 | 0.014 | 0.018 | 0.021 | 0.022 |

The spectrum of Te in 1/THz, smoothed by a Gaussian of σ = 0.15 THz, up to 9.9 THz and without the empty rows:

| THz | Harmonic | 300 K | 475 K | 650 K | 800 K | 975 K |
| --- | --- | --- | --- | --- | --- | --- |
| 0.12 | 0.011 | 0.014 | 0.018 | 0.018 | 0.021 | 0.028 |
| 0.38 | 0.027 | 0.048 | 0.057 | 0.064 | 0.066 | 0.085 |
| 0.62 | 0.102 | 0.100 | 0.116 | 0.131 | 0.128 | 0.158 |
| 0.88 | 0.160 | 0.144 | 0.169 | 0.178 | 0.171 | 0.191 |
| 1.12 | 0.203 | 0.179 | 0.201 | 0.206 | 0.192 | 0.179 |
| 1.38 | 0.226 | 0.195 | 0.189 | 0.199 | 0.176 | 0.150 |
| 1.62 | 0.172 | 0.168 | 0.148 | 0.164 | 0.158 | 0.153 |
| 1.88 | 0.142 | 0.170 | 0.154 | 0.171 | 0.185 | 0.190 |
| 2.12 | 0.160 | 0.183 | 0.170 | 0.188 | 0.209 | 0.191 |
| 2.38 | 0.125 | 0.157 | 0.156 | 0.168 | 0.183 | 0.155 |
| 2.62 | 0.127 | 0.148 | 0.134 | 0.127 | 0.125 | 0.112 |
| 2.88 | 0.159 | 0.125 | 0.094 | 0.084 | 0.080 | 0.077 |
| 3.12 | 0.070 | 0.088 | 0.065 | 0.066 | 0.067 | 0.067 |
| 3.38 | 0.042 | 0.086 | 0.060 | 0.065 | 0.071 | 0.074 |
| 3.62 | 0.148 | 0.089 | 0.063 | 0.072 | 0.083 | 0.087 |
| 3.88 | 0.103 | 0.093 | 0.089 | 0.097 | 0.106 | 0.106 |
| 4.12 | 0.063 | 0.117 | 0.124 | 0.127 | 0.140 | 0.141 |
| 4.38 | 0.142 | 0.135 | 0.155 | 0.161 | 0.186 | 0.210 |
| 4.62 | 0.176 | 0.173 | 0.254 | 0.255 | 0.277 | 0.321 |
| 4.88 | 0.221 | 0.305 | 0.403 | 0.384 | 0.376 | 0.404 |
| 5.12 | 0.482 | 0.408 | 0.426 | 0.398 | 0.364 | 0.352 |
| 5.38 | 0.388 | 0.363 | 0.316 | 0.275 | 0.240 | 0.207 |
| 5.62 | 0.233 | 0.212 | 0.169 | 0.137 | 0.122 | 0.100 |
| 5.88 | 0.064 | 0.087 | 0.071 | 0.065 | 0.066 | 0.057 |
| 6.12 | 0.105 | 0.054 | 0.046 | 0.044 | 0.046 | 0.038 |
| 6.38 | 0.049 | 0.040 | 0.036 | 0.034 | 0.032 | 0.027 |
| 6.62 | 0.005 | 0.031 | 0.028 | 0.025 | 0.022 | 0.020 |
| 6.88 | 0.025 | 0.025 | 0.019 | 0.018 | 0.017 | 0.016 |
| 7.12 | 0.040 | 0.016 | 0.013 | 0.014 | 0.013 | 0.014 |
| 7.38 | 0.016 | 0.010 | 0.010 | 0.010 | 0.011 | 0.011 |
| 7.62 | 0.003 | 0.007 | 0.008 | 0.008 | 0.009 | 0.009 |
| 7.88 | 0.001 | 0.005 | 0.006 | 0.006 | 0.007 | 0.007 |
| 8.12 | 0.000 | 0.003 | 0.004 | 0.005 | 0.005 | 0.006 |
| 8.38 | 0.000 | 0.002 | 0.003 | 0.003 | 0.004 | 0.005 |
| 8.62 | 0.000 | 0.001 | 0.002 | 0.002 | 0.003 | 0.004 |
| 8.88 | 0.000 | 0.001 | 0.001 | 0.002 | 0.003 | 0.004 |
| 9.12 | 0.000 | 0.001 | 0.001 | 0.002 | 0.003 | 0.004 |
| 9.38 | 0.000 | 0.001 | 0.002 | 0.003 | 0.004 | 0.005 |
| 9.62 | 0.000 | 0.001 | 0.003 | 0.003 | 0.004 | 0.005 |
| 9.88 | 0.000 | 0.001 | 0.003 | 0.003 | 0.004 | 0.004 |

The spectrum of I in 1/THz, smoothed by a Gaussian of σ = 0.15 THz, up to 9.9 THz and without the empty rows:

| THz | Harmonic | 300 K | 475 K | 650 K | 800 K | 975 K |
| --- | --- | --- | --- | --- | --- | --- |
| 0.12 | 0.011 | 0.012 | 0.015 | 0.016 | 0.020 | 0.033 |
| 0.38 | 0.026 | 0.041 | 0.052 | 0.060 | 0.067 | 0.097 |
| 0.62 | 0.088 | 0.104 | 0.125 | 0.143 | 0.157 | 0.201 |
| 0.88 | 0.190 | 0.194 | 0.227 | 0.241 | 0.256 | 0.282 |
| 1.12 | 0.293 | 0.278 | 0.317 | 0.324 | 0.327 | 0.326 |
| 1.38 | 0.344 | 0.329 | 0.349 | 0.366 | 0.369 | 0.369 |
| 1.62 | 0.313 | 0.380 | 0.385 | 0.416 | 0.427 | 0.431 |
| 1.88 | 0.406 | 0.483 | 0.460 | 0.476 | 0.464 | 0.450 |
| 2.12 | 0.538 | 0.499 | 0.447 | 0.432 | 0.401 | 0.373 |
| 2.38 | 0.426 | 0.367 | 0.342 | 0.324 | 0.315 | 0.300 |
| 2.62 | 0.248 | 0.284 | 0.287 | 0.271 | 0.270 | 0.262 |
| 2.88 | 0.289 | 0.277 | 0.266 | 0.245 | 0.234 | 0.214 |
| 3.12 | 0.298 | 0.238 | 0.210 | 0.189 | 0.179 | 0.154 |
| 3.38 | 0.180 | 0.149 | 0.127 | 0.114 | 0.109 | 0.093 |
| 3.62 | 0.072 | 0.062 | 0.056 | 0.056 | 0.057 | 0.055 |
| 3.88 | 0.012 | 0.022 | 0.026 | 0.032 | 0.036 | 0.038 |
| 4.12 | 0.004 | 0.016 | 0.022 | 0.026 | 0.030 | 0.032 |
| 4.38 | 0.008 | 0.017 | 0.023 | 0.025 | 0.030 | 0.034 |
| 4.62 | 0.011 | 0.024 | 0.035 | 0.034 | 0.038 | 0.042 |
| 4.88 | 0.026 | 0.040 | 0.051 | 0.044 | 0.044 | 0.045 |
| 5.12 | 0.066 | 0.047 | 0.048 | 0.040 | 0.038 | 0.036 |
| 5.38 | 0.053 | 0.037 | 0.032 | 0.026 | 0.025 | 0.023 |
| 5.62 | 0.024 | 0.021 | 0.018 | 0.015 | 0.015 | 0.014 |
| 5.88 | 0.014 | 0.011 | 0.010 | 0.010 | 0.011 | 0.010 |
| 6.12 | 0.013 | 0.008 | 0.008 | 0.008 | 0.009 | 0.008 |
| 6.38 | 0.005 | 0.007 | 0.007 | 0.007 | 0.008 | 0.007 |
| 6.62 | 0.002 | 0.007 | 0.007 | 0.007 | 0.007 | 0.006 |
| 6.88 | 0.006 | 0.006 | 0.006 | 0.006 | 0.006 | 0.006 |
| 7.12 | 0.010 | 0.005 | 0.005 | 0.005 | 0.005 | 0.005 |
| 7.38 | 0.008 | 0.005 | 0.005 | 0.005 | 0.005 | 0.005 |
| 7.62 | 0.005 | 0.004 | 0.004 | 0.004 | 0.004 | 0.004 |
| 7.88 | 0.002 | 0.003 | 0.003 | 0.003 | 0.004 | 0.004 |
| 8.12 | 0.000 | 0.002 | 0.003 | 0.003 | 0.003 | 0.003 |
| 8.38 | 0.000 | 0.002 | 0.002 | 0.002 | 0.003 | 0.003 |
| 8.62 | 0.000 | 0.001 | 0.001 | 0.002 | 0.002 | 0.002 |
| 8.88 | 0.000 | 0.001 | 0.001 | 0.002 | 0.002 | 0.002 |
| 9.12 | 0.000 | 0.001 | 0.001 | 0.001 | 0.002 | 0.002 |
| 9.38 | 0.000 | 0.001 | 0.001 | 0.001 | 0.002 | 0.002 |
| 9.62 | 0.000 | 0.001 | 0.001 | 0.001 | 0.001 | 0.001 |
| 9.88 | 0.000 | 0.001 | 0.001 | 0.001 | 0.001 | 0.001 |

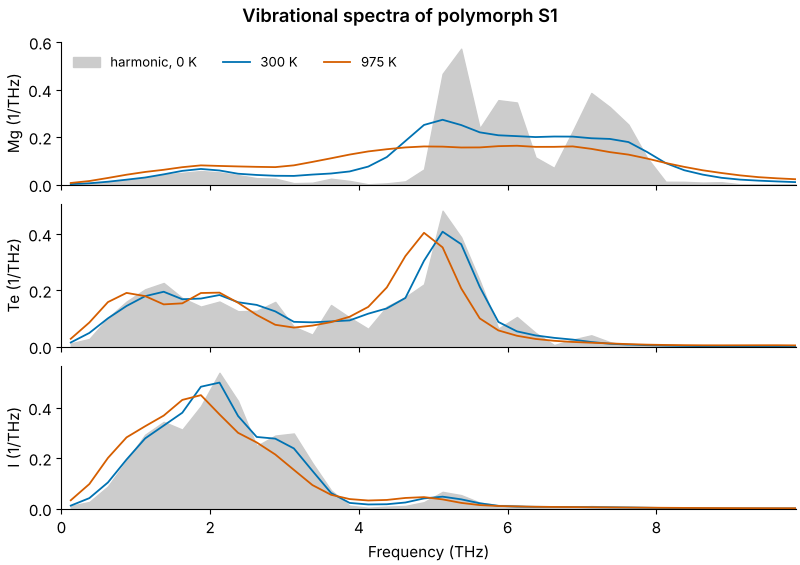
Each element's vibrational spectrum in polymorph S1, from its velocities at 300 and 975 K, over the harmonic spectrum of the same box at 0 K (grey). Each curve has an area of 1.

Each element's mean frequency is the first moment of its spectrum before smoothing, from 0.2 THz to a quarter above the highest harmonic mode. Broad tails count in it, so it can rise while the peaks fall. The table has it in THz, with the error from the scatter between parts of the run, and its change from the harmonic one.

| Element | Harmonic | 300 K | 475 K | 650 K | 800 K | 975 K |
| --- | --- | --- | --- | --- | --- | --- |
| Mg | 5.83 | 5.68 ± 0.02 (−2.5%) | 5.59 ± 0.01 (−4.0%) | 5.53 ± 0.02 (−5.2%) | 5.46 ± 0.01 (−6.3%) | 5.36 ± 0.02 (−8.0%) |
| Te | 3.66 | 3.64 ± 0.03 (−0.6%) | 3.63 ± 0.03 (−0.8%) | 3.53 ± 0.04 (−3.6%) | 3.52 ± 0.03 (−3.7%) | 3.50 ± 0.03 (−4.4%) |
| I | 2.30 | 2.27 ± 0.01 (−1.5%) | 2.23 ± 0.01 (−3.1%) | 2.18 ± 0.01 (−5.2%) | 2.17 ± 0.01 (−5.6%) | 2.12 ± 0.01 (−8.1%) |

## Longer runs



Further known sources of error: the dynamics' short sampling or drift.
